# Thermoelectric transport: Mn2NiHgO6, polymorph S1

The bands are VASP's, in r²SCAN, with a Hubbard U where the polymorph has one.

The nominal charges in Mn2NiHgO6 are Mn +4, Ni +2, Hg +2 and O -2.

## Thermoelectric transport in Mn2NiHgO6 (S1)

The values are those of state S1, which stands for the polymorph. The bands, and any rates of scattering, are those of the calculation of the carriers.

### From the bands alone

The Seebeck coefficient S is the mean entropy that a carrier takes with it, over its charge. It depends on how the time between collisions changes with energy, and not on its size, so with few carriers, all of one kind, the bands nearly settle it. Rigid bands are filled to each doping. Two simple models show how much it hangs on the scattering: one time for all carriers, and a rate in proportion to the density of states, as sound waves give. σ/τ is the conductivity for each second of that one time. A mean S is tr(σS)/tr σ, in which each direction counts by its conductivity, so off-diagonal terms can put it outside the three entries shown. The second model's rate can turn the sign of S, which is that model's doing and no prediction. Where heat excites about as many carriers as the doping gives, electrons and holes cancel in S, which then hangs on the gap and on the ratio of their times.

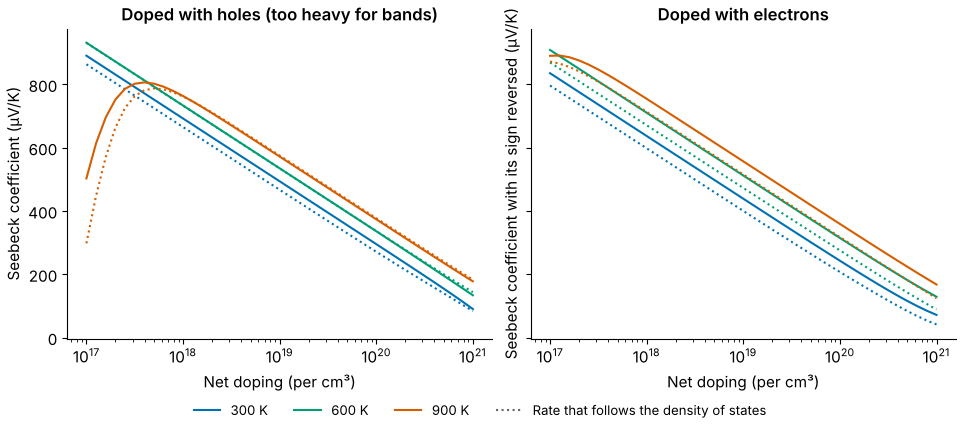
The Seebeck coefficient of Mn2NiHgO6 (S1) from its bands alone, for grains side by side. Solid lines give every carrier the same time between collisions, and dotted ones a rate of scattering in proportion to the density of states. Where the carriers are too heavy for bands, the values are only formal.

With holes, which are too heavy for band transport, so that these are formal values, BoltzTraP2's sums give the following, with S in μV/K:

| T (K) | Net doping per cm³ | Fermi level into the band (eV) | S xx | S yy | S zz | Mean S | Mean S in the second model | σ/τ (S/(m s)) |
| --- | --- | --- | --- | --- | --- | --- | --- | --- |
| 300 | 10¹⁷ | −0.218 | +891 | +891 | +890 | +891 | +864 | 6.19×10¹⁴ |
| 300 | 3×10¹⁷ | −0.190 | +797 | +797 | +795 | +796 | +769 | 1.86×10¹⁵ |
| 300 | 10¹⁸ | −0.159 | +693 | +693 | +692 | +692 | +665 | 6.18×10¹⁵ |
| 300 | 3×10¹⁸ | −0.130 | +598 | +598 | +597 | +598 | +571 | 1.85×10¹⁶ |
| 300 | 10¹⁹ | −0.099 | +494 | +494 | +493 | +494 | +467 | 6.17×10¹⁶ |
| 300 | 3×10¹⁹ | −0.070 | +400 | +400 | +398 | +399 | +373 | 1.84×10¹⁷ |
| 300 | 10²⁰ | −0.038 | +296 | +296 | +295 | +295 | +271 | 6.03×10¹⁷ |
| 300 | 3×10²⁰ | −0.006 | +200 | +200 | +199 | +200 | +181 | 1.72×10¹⁸ |
| 300 | 10²¹ | +0.039 | +90 | +90 | +90 | +90 | +83 | 4.75×10¹⁸ |
| 600 | 10¹⁷ | −0.485 | +934 | +934 | +929 | +932 | +932 | 3.82×10¹⁴ |
| 600 | 3×10¹⁷ | −0.428 | +839 | +839 | +834 | +837 | +837 | 1.14×10¹⁵ |
| 600 | 10¹⁸ | −0.366 | +735 | +735 | +730 | +733 | +733 | 3.82×10¹⁵ |
| 600 | 3×10¹⁸ | −0.309 | +640 | +641 | +636 | +639 | +639 | 1.14×10¹⁶ |
| 600 | 10¹⁹ | −0.246 | +537 | +537 | +532 | +535 | +535 | 3.81×10¹⁶ |
| 600 | 3×10¹⁹ | −0.189 | +442 | +442 | +437 | +440 | +440 | 1.14×10¹⁷ |
| 600 | 10²⁰ | −0.126 | +338 | +338 | +333 | +336 | +337 | 3.74×10¹⁷ |
| 600 | 3×10²⁰ | −0.065 | +242 | +242 | +237 | +240 | +243 | 1.07×10¹⁸ |
| 600 | 10²¹ | +0.010 | +136 | +136 | +129 | +134 | +144 | 3.05×10¹⁸ |
| 900 | 10¹⁷ | −0.756 | +511 | +511 | +487 | +503 | +298 | 3.94×10¹⁴ |
| 900 | 3×10¹⁷ | −0.677 | +803 | +803 | +793 | +800 | +756 | 8.86×10¹⁴ |
| 900 | 10¹⁸ | −0.585 | +766 | +766 | +759 | +764 | +762 | 2.83×10¹⁵ |
| 900 | 3×10¹⁸ | −0.499 | +677 | +677 | +671 | +675 | +678 | 8.46×10¹⁵ |
| 900 | 10¹⁹ | −0.406 | +574 | +574 | +568 | +572 | +575 | 2.82×10¹⁶ |
| 900 | 3×10¹⁹ | −0.320 | +480 | +480 | +474 | +477 | +481 | 8.42×10¹⁶ |
| 900 | 10²⁰ | −0.226 | +376 | +376 | +370 | +374 | +377 | 2.78×10¹⁷ |
| 900 | 3×10²⁰ | −0.137 | +282 | +282 | +275 | +279 | +284 | 8.07×10¹⁷ |
| 900 | 10²¹ | −0.030 | +180 | +180 | +173 | +178 | +183 | 2.41×10¹⁸ |

With four different tenths of the k-points left out of the fit, the mean S at 300 K and 10¹⁹ holes per cm³ is +493.3, +493.8, +493.9 and +493.4.

With electrons, BoltzTraP2's sums give the following, with S in μV/K:

| T (K) | Net doping per cm³ | Fermi level into the band (eV) | S xx | S yy | S zz | Mean S | Mean S in the second model | σ/τ (S/(m s)) |
| --- | --- | --- | --- | --- | --- | --- | --- | --- |
| 300 | 10¹⁷ | −0.193 | −839 | −839 | −831 | −836 | −797 | 1.50×10¹⁵ |
| 300 | 3×10¹⁷ | −0.164 | −744 | −744 | −737 | −741 | −702 | 4.50×10¹⁵ |
| 300 | 10¹⁸ | −0.133 | −640 | −640 | −633 | −637 | −598 | 1.50×10¹⁶ |
| 300 | 3×10¹⁸ | −0.105 | −546 | −546 | −538 | −543 | −504 | 4.50×10¹⁶ |
| 300 | 10¹⁹ | −0.073 | −442 | −442 | −435 | −439 | −400 | 1.50×10¹⁷ |
| 300 | 3×10¹⁹ | −0.044 | −348 | −348 | −341 | −345 | −307 | 4.47×10¹⁷ |
| 300 | 10²⁰ | −0.009 | −247 | −247 | −238 | −243 | −207 | 1.47×10¹⁸ |
| 300 | 3×10²⁰ | +0.030 | −159 | −159 | −147 | −154 | −121 | 4.19×10¹⁸ |
| 300 | 10²¹ | +0.097 | −83 | −83 | −55 | −72 | −42 | 1.15×10¹⁹ |
| 600 | 10¹⁷ | −0.439 | −920 | −920 | −891 | −909 | −870 | 1.17×10¹⁵ |
| 600 | 3×10¹⁷ | −0.383 | −826 | −826 | −797 | −814 | −775 | 3.52×10¹⁵ |
| 600 | 10¹⁸ | −0.320 | −722 | −722 | −693 | −711 | −671 | 1.17×10¹⁶ |
| 600 | 3×10¹⁸ | −0.263 | −627 | −627 | −598 | −616 | −577 | 3.52×10¹⁶ |
| 600 | 10¹⁹ | −0.201 | −524 | −524 | −495 | −512 | −473 | 1.17×10¹⁷ |
| 600 | 3×10¹⁹ | −0.143 | −429 | −429 | −400 | −418 | −378 | 3.50×10¹⁷ |
| 600 | 10²⁰ | −0.078 | −327 | −327 | −296 | −315 | −276 | 1.15×10¹⁸ |
| 600 | 3×10²⁰ | −0.014 | −235 | −235 | −203 | −223 | −184 | 3.31×10¹⁸ |
| 600 | 10²¹ | +0.072 | −143 | −143 | −103 | −129 | −89 | 9.59×10¹⁸ |
| 900 | 10¹⁷ | −0.703 | −900 | −900 | −873 | −891 | −872 | 1.02×10¹⁵ |
| 900 | 3×10¹⁷ | −0.624 | −862 | −862 | −830 | −851 | −813 | 2.75×10¹⁵ |
| 900 | 10¹⁸ | −0.531 | −766 | −766 | −734 | −755 | −714 | 9.06×10¹⁵ |
| 900 | 3×10¹⁸ | −0.446 | −672 | −672 | −640 | −661 | −619 | 2.71×10¹⁶ |
| 900 | 10¹⁹ | −0.353 | −569 | −569 | −536 | −557 | −516 | 9.03×10¹⁶ |
| 900 | 3×10¹⁹ | −0.267 | −474 | −474 | −442 | −463 | −421 | 2.70×10¹⁷ |
| 900 | 10²⁰ | −0.172 | −371 | −371 | −338 | −359 | −318 | 8.90×10¹⁷ |
| 900 | 3×10²⁰ | −0.081 | −278 | −278 | −245 | −266 | −224 | 2.58×10¹⁸ |
| 900 | 10²¹ | +0.030 | −179 | −179 | −145 | −168 | −124 | 7.71×10¹⁸ |

With four different tenths of the k-points left out of the fit, the mean S at 300 K and 10¹⁹ electrons per cm³ is −439.1, −438.1, −438.9 and −438.9.

### Limits

The error bar on a Seebeck coefficient from the bands alone is its largest change when a tenth of the k-points is left out of the fit. That covers the sampling alone, and not the functional or the model. U − J is 1.8 eV on Mn d, as fixed by matching HSE06's moment in this compound; 3.2 eV on Ni d, as fixed by matching HSE06's moment in this compound. The moments were started parallel, as in the lowest of the calculated orders, and the cell ended with 16.0 μB. That state is kept at every temperature. That parts the two spins' edges by 651 meV for holes and 250 meV for electrons. Once heat disorders the moments both spins would count alike, which can double a band's effective density of states and add up to (k/e) ln 2 to the size of its Seebeck coefficient. Any open shell's filling is the one in which the run settled, and wasn't compared with others. No power factor is given. Moments that heat has disordered would scatter the carriers and change their bands, which this calculation leaves out. The holes are so heavy that they may hop, and the Seebeck coefficient of a band then doesn't apply. The bands are taken as rigid, and as they are at 0 K. Whether the crystal can be doped so far, or survives these temperatures, isn't decided here.
